# Raman spectra of a single crystal: Sr5Ti9Hg3PbO27, polymorph F3

The nominal charges in Sr5Ti9Hg3PbO27 are Sr +2, Ti +4, Hg +2, Pb +2 and O -2.

## Ordering F3-13 (P1)

It stands for 53% of the polymorph at 300 K. Its modes are its own, so what follows isn't averaged with other orderings.

The modes are from r²SCAN+rVV10, and the response to a field from r²SCAN, in our DFT code.

A single crystal shows a mode's Raman tensor entry by entry. With the laser polarised along i and the analyser along j, a line's area goes as the square of the entry ij, summed over a degenerate mode's partners, times (ν₀ − ν)⁴ (n + 1)/ν, as in a powder. The tensors are those calculated for the Raman spectrum, in the Cartesian axes of the relaxed cell, and are printed in its log.

The largest area is that of the mode at 37 cm⁻¹ (A) in the geometry zz, where the squared entry is 3.3274 Å⁴/amu. With that as 100, at 532 nm and 300 K, the areas are:

| cm⁻¹ | Symmetry | xx | yy | zz | yz | xz | xy |
| --- | --- | --- | --- | --- | --- | --- | --- |
| 37.4 | A | 7.9 | 22.0 | 100.0 | 0.1 | 1.9 | 0.1 |
| 50.8 | A | 6.1 | 29.4 | 46.7 | 0.0 | 0.3 | 1.7 |
| 57.3 | A | 0.2 | 0.6 | 36.8 | 6.8 | 0.7 | 0.0 |
| 58.5 | A | 3.2 | 7.3 | 15.2 | 0.2 | 0.3 | 0.2 |
| 62.3 | A | 2.7 | 0.0 | 0.0 | 1.4 | 0.7 | 0.2 |
| 64.4 | A | 0.6 | 1.4 | 1.9 | 0.0 | 0.0 | 0.1 |
| 65.8 | A | 0.0 | 5.5 | 12.5 | 0.3 | 0.3 | 0.5 |
| 69.5 | A | 0.0 | 0.1 | 0.7 | 0.1 | 0.0 | 0.2 |
| 72.6 | A | 0.1 | 1.2 | 13.1 | 1.4 | 1.5 | 0.0 |
| 80.2 | A | 5.5 | 4.5 | 4.8 | 0.1 | 0.0 | 1.3 |
| 86.8 | A | 0.3 | 5.5 | 21.5 | 0.2 | 0.0 | 0.0 |
| 91.6 | A | 0.2 | 0.0 | 0.2 | 0.1 | 0.6 | 0.3 |
| 94.9 | A | 5.8 | 14.6 | 96.3 | 1.3 | 1.7 | 0.0 |
| 98.6 | A | 2.4 | 2.1 | 1.8 | 0.0 | 2.4 | 0.0 |
| 103.0 | A | 0.0 | 0.0 | 4.4 | 1.1 | 0.1 | 0.2 |
| 105.8 | A | 9.3 | 4.2 | 0.2 | 0.0 | 0.6 | 0.0 |
| 108.1 | A | 1.2 | 0.2 | 10.8 | 1.4 | 0.0 | 0.0 |
| 110.3 | A | 1.1 | 2.8 | 1.0 | 0.2 | 1.2 | 0.1 |
| 118.2 | A | 6.1 | 0.4 | 0.2 | 0.0 | 0.0 | 0.0 |
| 119.9 | A | 3.8 | 0.7 | 0.7 | 1.3 | 0.2 | 0.0 |
| 123.0 | A | 3.1 | 2.2 | 3.3 | 1.3 | 0.0 | 0.1 |
| 124.5 | A | 7.0 | 4.9 | 5.3 | 8.9 | 1.0 | 0.1 |
| 125.5 | A | 2.3 | 7.8 | 3.5 | 1.9 | 0.1 | 0.7 |
| 129.4 | A | 0.5 | 0.3 | 5.9 | 2.9 | 0.0 | 0.0 |
| 132.7 | A | 1.4 | 3.4 | 1.7 | 5.4 | 0.4 | 0.6 |
| 135.0 | A | 0.5 | 0.2 | 1.7 | 0.0 | 0.5 | 0.0 |
| 138.4 | A | 0.3 | 2.6 | 0.6 | 0.0 | 2.4 | 0.0 |
| 140.0 | A | 7.5 | 2.5 | 2.0 | 0.1 | 0.0 | 0.0 |
| 148.0 | A | 0.2 | 0.7 | 0.0 | 0.1 | 0.2 | 0.9 |
| 151.2 | A | 0.0 | 0.9 | 0.0 | 1.9 | 0.1 | 0.2 |
| 153.5 | A | 2.3 | 0.2 | 7.2 | 1.3 | 0.1 | 0.1 |
| 157.6 | A | 0.5 | 0.1 | 0.0 | 1.5 | 0.7 | 1.2 |
| 162.9 | A | 2.0 | 0.0 | 1.3 | 0.1 | 0.0 | 0.1 |
| 167.3 | A | 0.5 | 0.0 | 0.5 | 0.0 | 5.1 | 0.0 |
| 171.2 | A | 0.8 | 0.6 | 0.1 | 0.3 | 0.4 | 0.0 |
| 171.8 | A | 0.6 | 0.7 | 2.1 | 0.8 | 1.9 | 1.1 |
| 176.0 | A | 23.8 | 7.5 | 35.2 | 0.5 | 3.2 | 0.6 |
| 177.5 | A | 3.1 | 0.0 | 8.3 | 0.3 | 1.5 | 0.1 |
| 184.4 | A | 1.5 | 0.9 | 2.3 | 0.3 | 0.0 | 0.5 |
| 185.0 | A | 1.0 | 0.7 | 5.1 | 0.1 | 0.8 | 0.0 |
| 187.6 | A | 0.0 | 0.0 | 0.0 | 0.1 | 1.2 | 0.2 |
| 193.8 | A | 8.5 | 18.3 | 7.8 | 0.0 | 0.3 | 0.1 |
| 196.5 | A | 2.7 | 3.0 | 0.1 | 0.0 | 0.4 | 0.3 |
| 199.1 | A | 0.3 | 2.1 | 0.6 | 0.3 | 0.1 | 0.2 |
| 204.3 | A | 1.2 | 0.5 | 0.1 | 0.2 | 0.0 | 0.3 |
| 205.5 | A | 0.9 | 0.0 | 8.0 | 1.3 | 1.2 | 0.4 |
| 206.9 | A | 0.2 | 0.9 | 0.0 | 0.2 | 0.6 | 0.1 |
| 208.5 | A | 0.7 | 1.3 | 0.2 | 1.0 | 0.7 | 5.2 |
| 213.3 | A | 0.1 | 7.6 | 0.2 | 1.8 | 0.0 | 0.6 |
| 224.0 | A | 3.5 | 0.8 | 0.5 | 0.7 | 0.0 | 0.6 |
| 225.7 | A | 0.3 | 0.5 | 2.4 | 0.3 | 1.3 | 0.1 |
| 233.3 | A | 5.9 | 0.0 | 1.4 | 0.2 | 0.4 | 0.0 |
| 237.0 | A | 1.1 | 5.2 | 1.2 | 0.0 | 0.1 | 0.2 |
| 239.2 | A | 8.7 | 0.8 | 2.9 | 0.1 | 0.1 | 0.1 |
| 244.1 | A | 2.1 | 9.7 | 0.9 | 0.1 | 0.0 | 0.4 |
| 249.7 | A | 3.2 | 2.6 | 1.3 | 0.1 | 0.0 | 0.0 |
| 255.3 | A | 15.3 | 22.4 | 10.1 | 0.0 | 0.3 | 0.1 |
| 256.6 | A | 5.5 | 1.1 | 1.5 | 0.1 | 0.2 | 0.6 |
| 258.3 | A | 0.1 | 1.2 | 0.0 | 0.2 | 0.0 | 0.3 |
| 262.6 | A | 1.2 | 0.4 | 0.1 | 0.5 | 0.0 | 3.1 |
| 267.1 | A | 2.5 | 4.9 | 1.3 | 0.3 | 0.0 | 1.1 |
| 273.6 | A | 1.6 | 2.1 | 4.3 | 0.1 | 0.1 | 0.6 |
| 275.5 | A | 1.4 | 2.8 | 0.4 | 0.5 | 0.0 | 2.2 |
| 276.0 | A | 0.0 | 1.9 | 0.2 | 0.0 | 0.3 | 0.1 |
| 282.6 | A | 1.3 | 0.1 | 0.3 | 0.5 | 0.1 | 0.0 |
| 284.3 | A | 2.0 | 1.6 | 0.3 | 0.0 | 0.5 | 0.2 |
| 292.0 | A | 0.1 | 0.1 | 0.1 | 0.0 | 0.1 | 0.4 |
| 299.1 | A | 0.3 | 1.5 | 0.1 | 0.2 | 0.5 | 1.7 |
| 303.9 | A | 2.1 | 1.3 | 2.6 | 0.2 | 0.1 | 0.1 |
| 307.3 | A | 0.8 | 0.0 | 1.5 | 0.1 | 0.6 | 0.6 |
| 314.8 | A | 0.2 | 0.2 | 0.2 | 0.1 | 0.2 | 0.5 |
| 317.3 | A | 5.4 | 0.4 | 1.9 | 0.0 | 0.0 | 0.0 |
| 319.6 | A | 1.3 | 0.2 | 0.3 | 0.7 | 0.1 | 0.0 |
| 325.3 | A | 0.5 | 1.7 | 0.7 | 0.2 | 0.0 | 0.4 |
| 331.8 | A | 0.1 | 0.8 | 1.7 | 1.0 | 0.2 | 0.0 |
| 336.0 | A | 0.1 | 1.0 | 0.6 | 0.7 | 0.1 | 0.3 |
| 340.2 | A | 0.4 | 1.3 | 0.0 | 0.3 | 0.1 | 0.0 |
| 346.0 | A | 0.8 | 0.0 | 1.2 | 0.0 | 0.0 | 0.3 |
| 347.9 | A | 0.4 | 0.8 | 0.0 | 0.0 | 0.1 | 0.3 |
| 355.0 | A | 1.5 | 0.0 | 0.0 | 0.4 | 0.0 | 0.0 |
| 359.7 | A | 0.0 | 0.0 | 0.2 | 0.1 | 0.0 | 0.1 |
| 362.3 | A | 0.2 | 0.0 | 0.3 | 0.1 | 0.0 | 1.4 |
| 363.5 | A | 0.1 | 0.0 | 0.5 | 0.1 | 0.0 | 0.1 |
| 365.9 | A | 0.1 | 0.3 | 0.0 | 0.0 | 0.3 | 0.6 |
| 369.9 | A | 0.0 | 0.7 | 0.7 | 0.1 | 0.0 | 0.2 |
| 372.0 | A | 0.0 | 0.1 | 0.3 | 0.1 | 0.0 | 0.2 |
| 375.4 | A | 0.2 | 0.1 | 1.0 | 0.0 | 0.1 | 0.0 |
| 383.3 | A | 0.0 | 0.3 | 0.0 | 0.0 | 0.1 | 0.5 |
| 392.2 | A | 0.4 | 0.0 | 0.1 | 0.0 | 0.0 | 0.4 |
| 398.8 | A | 0.7 | 1.3 | 0.1 | 0.5 | 0.1 | 0.4 |
| 402.1 | A | 0.1 | 0.0 | 0.0 | 0.0 | 0.0 | 0.1 |
| 409.0 | A | 0.9 | 0.3 | 0.3 | 0.0 | 0.0 | 0.0 |
| 418.6 | A | 0.4 | 0.1 | 0.1 | 0.0 | 0.0 | 0.1 |
| 422.2 | A | 0.0 | 0.1 | 0.0 | 0.0 | 0.0 | 0.0 |
| 425.7 | A | 0.2 | 0.3 | 0.0 | 0.0 | 0.0 | 0.2 |
| 428.3 | A | 0.1 | 0.5 | 0.3 | 0.0 | 0.0 | 0.1 |
| 437.8 | A | 0.3 | 0.0 | 0.0 | 0.0 | 0.0 | 0.1 |
| 439.5 | A | 0.1 | 1.0 | 0.4 | 0.1 | 0.1 | 0.2 |
| 449.0 | A | 0.3 | 0.0 | 0.0 | 0.1 | 1.0 | 1.3 |
| 456.5 | A | 0.2 | 0.7 | 0.1 | 0.3 | 0.0 | 0.2 |
| 457.6 | A | 0.0 | 0.4 | 0.2 | 0.0 | 0.0 | 0.2 |
| 464.3 | A | 0.8 | 1.4 | 0.8 | 0.0 | 0.0 | 0.1 |
| 467.1 | A | 0.1 | 0.2 | 0.3 | 0.0 | 0.1 | 0.0 |
| 468.7 | A | 1.9 | 0.5 | 0.5 | 0.0 | 0.1 | 0.0 |
| 477.7 | A | 3.2 | 0.0 | 0.3 | 0.2 | 0.0 | 0.0 |
| 481.4 | A | 0.0 | 0.1 | 0.5 | 0.3 | 0.1 | 0.3 |
| 484.3 | A | 2.1 | 0.0 | 0.9 | 0.0 | 0.0 | 0.0 |
| 486.4 | A | 1.7 | 0.0 | 0.1 | 0.2 | 0.0 | 0.3 |
| 492.9 | A | 0.7 | 0.0 | 0.8 | 0.2 | 0.0 | 0.1 |
| 496.7 | A | 1.3 | 0.1 | 0.8 | 1.0 | 0.0 | 1.1 |
| 502.2 | A | 0.3 | 0.0 | 1.0 | 0.1 | 0.0 | 0.2 |
| 506.8 | A | 0.2 | 0.8 | 0.1 | 0.1 | 0.0 | 0.0 |
| 516.5 | A | 0.0 | 0.9 | 0.1 | 0.1 | 0.1 | 0.0 |
| 519.3 | A | 0.8 | 1.8 | 0.9 | 0.2 | 0.0 | 0.0 |
| 524.3 | A | 0.3 | 3.7 | 1.2 | 0.0 | 0.0 | 0.1 |
| 533.2 | A | 0.4 | 0.2 | 0.9 | 1.3 | 0.0 | 0.2 |
| 534.7 | A | 0.0 | 0.0 | 0.1 | 0.1 | 0.0 | 0.0 |
| 539.0 | A | 0.2 | 5.2 | 0.2 | 0.4 | 0.1 | 0.0 |
| 541.9 | A | 1.9 | 7.0 | 6.1 | 0.2 | 0.1 | 0.0 |
| 544.8 | A | 3.1 | 3.9 | 2.0 | 0.0 | 1.2 | 0.0 |
| 550.1 | A | 0.4 | 0.5 | 0.6 | 0.1 | 0.1 | 0.1 |
| 555.9 | A | 8.8 | 7.2 | 8.1 | 0.1 | 0.5 | 0.0 |
| 561.4 | A | 2.9 | 0.0 | 0.6 | 0.3 | 0.3 | 0.0 |
| 565.2 | A | 2.7 | 1.4 | 5.8 | 0.1 | 0.5 | 0.0 |
| 728.1 | A | 0.3 | 0.1 | 0.9 | 0.0 | 0.3 | 0.0 |
| 758.6 | A | 0.1 | 0.3 | 0.8 | 0.0 | 0.0 | 0.1 |
| 766.5 | A | 0.1 | 0.0 | 1.3 | 0.0 | 0.0 | 0.0 |
| 776.2 | A | 0.0 | 0.2 | 0.0 | 0.0 | 0.1 | 0.0 |
| 789.2 | A | 0.0 | 0.0 | 0.0 | 0.0 | 0.1 | 0.2 |
| 806.0 | A | 0.1 | 0.0 | 0.0 | 0.0 | 0.0 | 0.0 |
| 817.0 | A | 0.0 | 0.1 | 0.0 | 0.1 | 0.0 | 0.0 |
| 827.6 | A | 0.0 | 0.0 | 0.0 | 0.0 | 0.0 | 0.0 |

The polar modes' values are for transverse waves, and a geometry that makes a longitudinal or an oblique wave would shift them.

The Raman tensors are static ones, which hold for a laser well below the crystal's electronic transitions. On its k-mesh, r²SCAN+rVV10 gives a gap of 2.37 eV and a smallest direct gap of 2.59 eV. The r²SCAN run for the field gives a gap of 2.39 eV on its own mesh. The laser's 2.33 eV is 0.04 eV below the smallest calculated gap, where the approach to resonance can already strengthen some lines more than others.

These gaps are only a guide to where absorption starts, since semilocal functionals tend to make gaps too small, a k-mesh can miss the band edges, and excitons are left out. The modes' frequencies and symmetries don't depend on the laser, but the strengths are those of scattering far from resonance, and a spectrum measured with this laser may have different ones.

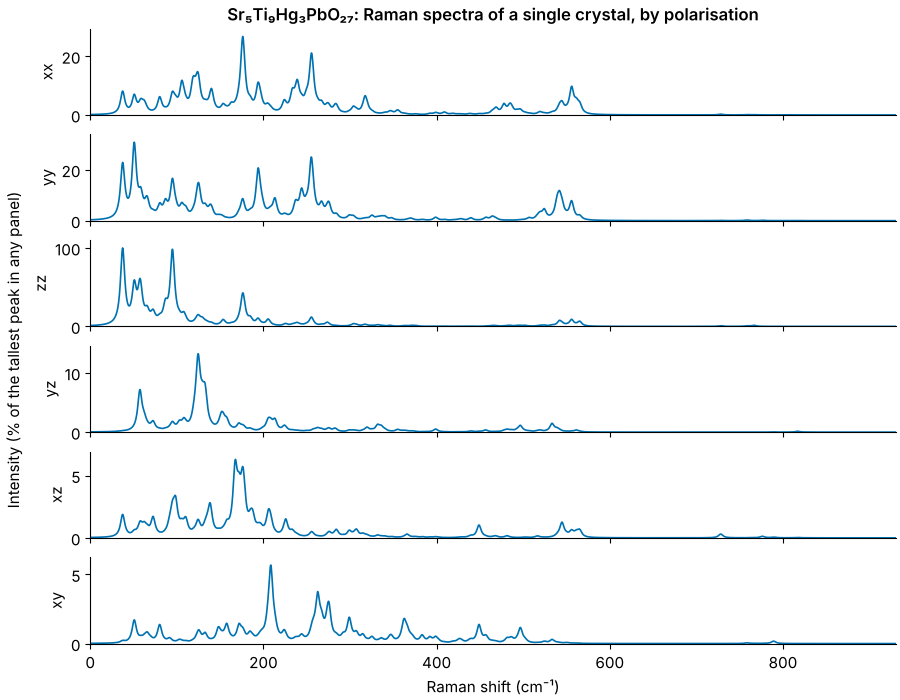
The Raman spectra of a single crystal of ordering F3-13 (P1) at 532 nm and 300 K, with resonance left out. Each panel's two letters are the Cartesian axes along which the incoming and the scattered light are polarised, and each has its own scale. Lines are drawn 6 cm⁻¹ wide.

## Ordering F3-1 (P1)

It stands for 42% of the polymorph at 300 K. Its modes are its own, so what follows isn't averaged with other orderings.

The modes are from r²SCAN+rVV10, and the response to a field from r²SCAN, in our DFT code.

A single crystal shows a mode's Raman tensor entry by entry. With the laser polarised along i and the analyser along j, a line's area goes as the square of the entry ij, summed over a degenerate mode's partners, times (ν₀ − ν)⁴ (n + 1)/ν, as in a powder. The tensors are those calculated for the Raman spectrum, in the Cartesian axes of the relaxed cell, and are printed in its log.

The largest area is that of the mode at 177 cm⁻¹ (A) in the geometry zz, where the squared entry is 32.7188 Å⁴/amu. With that as 100, at 532 nm and 300 K, the areas are:

| cm⁻¹ | Symmetry | xx | yy | zz | yz | xz | xy |
| --- | --- | --- | --- | --- | --- | --- | --- |
| 55.7 | A | 2.2 | 13.2 | 75.1 | 3.4 | 0.3 | 0.3 |
| 57.2 | A | 3.1 | 1.0 | 1.3 | 0.0 | 1.4 | 0.2 |
| 59.7 | A | 1.8 | 0.0 | 0.1 | 0.9 | 1.6 | 0.4 |
| 62.6 | A | 0.0 | 0.1 | 0.6 | 0.0 | 0.0 | 0.1 |
| 64.9 | A | 0.0 | 2.3 | 12.1 | 0.1 | 0.0 | 0.8 |
| 67.3 | A | 0.0 | 0.8 | 7.1 | 0.3 | 0.4 | 0.0 |
| 70.3 | A | 0.0 | 2.7 | 16.2 | 0.1 | 0.1 | 0.0 |
| 71.7 | A | 0.4 | 1.0 | 1.5 | 0.4 | 0.0 | 1.8 |
| 77.3 | A | 11.7 | 18.2 | 31.7 | 0.1 | 0.3 | 0.9 |
| 80.9 | A | 5.5 | 4.2 | 1.3 | 0.3 | 0.3 | 2.4 |
| 88.6 | A | 2.0 | 11.4 | 33.7 | 0.4 | 1.8 | 0.0 |
| 90.9 | A | 2.9 | 0.1 | 2.1 | 1.2 | 0.1 | 0.3 |
| 96.0 | A | 3.5 | 11.7 | 71.8 | 0.2 | 0.0 | 0.3 |
| 99.0 | A | 6.9 | 0.3 | 4.1 | 0.5 | 6.6 | 0.4 |
| 102.2 | A | 0.2 | 1.9 | 12.9 | 0.0 | 3.0 | 0.0 |
| 105.7 | A | 2.2 | 0.0 | 5.6 | 0.6 | 0.2 | 0.0 |
| 110.8 | A | 4.8 | 1.8 | 19.4 | 1.6 | 0.9 | 0.1 |
| 111.2 | A | 9.6 | 27.6 | 53.1 | 4.3 | 0.2 | 0.7 |
| 118.3 | A | 0.1 | 0.1 | 1.5 | 0.0 | 0.5 | 0.5 |
| 122.2 | A | 2.2 | 1.9 | 2.4 | 0.2 | 0.0 | 0.0 |
| 125.6 | A | 2.3 | 1.8 | 16.9 | 6.8 | 0.0 | 0.1 |
| 126.3 | A | 1.2 | 0.1 | 3.5 | 0.6 | 0.2 | 0.0 |
| 128.4 | A | 0.1 | 6.0 | 6.5 | 5.0 | 0.0 | 0.0 |
| 130.6 | A | 0.1 | 3.3 | 6.8 | 0.0 | 0.9 | 0.0 |
| 135.1 | A | 4.3 | 8.1 | 9.1 | 5.2 | 0.3 | 0.0 |
| 137.2 | A | 18.9 | 1.7 | 0.8 | 1.1 | 0.0 | 0.8 |
| 139.8 | A | 2.7 | 23.7 | 9.1 | 15.7 | 0.0 | 0.3 |
| 143.3 | A | 2.2 | 20.3 | 8.7 | 18.3 | 6.8 | 0.2 |
| 146.7 | A | 0.0 | 1.1 | 0.1 | 0.9 | 0.2 | 0.7 |
| 153.7 | A | 1.2 | 1.1 | 2.3 | 2.9 | 0.1 | 0.5 |
| 157.7 | A | 0.1 | 0.1 | 0.0 | 1.7 | 0.3 | 0.0 |
| 162.2 | A | 14.7 | 0.1 | 1.3 | 0.2 | 7.3 | 0.0 |
| 164.9 | A | 3.7 | 3.2 | 0.1 | 0.1 | 0.2 | 3.9 |
| 166.4 | A | 0.0 | 0.2 | 2.6 | 0.3 | 0.0 | 0.7 |
| 172.1 | A | 4.2 | 2.4 | 14.3 | 2.7 | 0.3 | 0.0 |
| 173.6 | A | 1.7 | 2.4 | 0.7 | 0.4 | 6.9 | 1.2 |
| 176.6 | A | 45.6 | 6.8 | 100.0 | 0.0 | 11.5 | 1.0 |
| 181.1 | A | 9.4 | 15.0 | 8.8 | 0.0 | 0.3 | 0.5 |
| 183.6 | A | 3.2 | 1.4 | 1.1 | 0.5 | 0.1 | 0.0 |
| 185.9 | A | 5.5 | 0.0 | 10.9 | 2.2 | 0.6 | 0.1 |
| 187.8 | A | 1.3 | 2.1 | 0.1 | 0.1 | 5.4 | 0.8 |
| 190.1 | A | 0.3 | 2.9 | 0.0 | 1.1 | 0.0 | 0.7 |
| 195.3 | A | 15.4 | 16.7 | 23.6 | 0.0 | 0.4 | 0.7 |
| 197.2 | A | 2.3 | 0.9 | 1.4 | 0.6 | 0.5 | 0.1 |
| 202.7 | A | 3.5 | 6.0 | 1.0 | 2.3 | 1.7 | 1.3 |
| 205.7 | A | 1.6 | 5.0 | 5.7 | 0.0 | 1.6 | 0.2 |
| 206.8 | A | 0.4 | 1.1 | 1.0 | 0.0 | 0.0 | 0.9 |
| 210.4 | A | 2.4 | 3.1 | 3.4 | 0.5 | 1.3 | 2.0 |
| 216.1 | A | 2.2 | 10.7 | 0.5 | 2.0 | 0.1 | 2.5 |
| 221.3 | A | 2.3 | 0.0 | 2.5 | 0.4 | 1.5 | 3.7 |
| 224.8 | A | 1.4 | 4.1 | 2.6 | 1.4 | 1.9 | 0.5 |
| 233.7 | A | 0.4 | 1.2 | 0.0 | 0.0 | 0.6 | 0.7 |
| 235.8 | A | 9.4 | 0.4 | 0.7 | 0.1 | 0.0 | 1.0 |
| 240.5 | A | 4.4 | 0.1 | 2.7 | 0.6 | 0.1 | 0.3 |
| 241.8 | A | 2.3 | 1.2 | 7.1 | 0.0 | 0.2 | 0.0 |
| 243.7 | A | 0.8 | 5.4 | 1.0 | 0.4 | 0.2 | 0.4 |
| 254.4 | A | 13.1 | 21.9 | 5.3 | 0.3 | 0.4 | 0.1 |
| 256.9 | A | 30.9 | 15.9 | 15.8 | 0.6 | 0.7 | 0.0 |
| 257.8 | A | 16.6 | 20.1 | 7.3 | 0.2 | 0.0 | 0.2 |
| 263.0 | A | 0.0 | 0.9 | 0.1 | 1.3 | 0.1 | 3.6 |
| 266.2 | A | 9.8 | 8.3 | 3.4 | 0.1 | 0.1 | 0.3 |
| 272.3 | A | 0.1 | 1.0 | 5.0 | 0.6 | 1.4 | 2.4 |
| 272.9 | A | 0.0 | 4.9 | 0.0 | 0.7 | 0.1 | 3.7 |
| 275.4 | A | 0.6 | 0.0 | 0.1 | 0.3 | 0.1 | 0.0 |
| 284.3 | A | 0.2 | 0.2 | 1.3 | 0.1 | 0.0 | 1.7 |
| 285.4 | A | 1.0 | 0.1 | 0.2 | 0.0 | 2.5 | 0.0 |
| 296.2 | A | 0.4 | 2.3 | 0.5 | 0.0 | 0.5 | 2.3 |
| 297.6 | A | 0.2 | 0.0 | 0.6 | 0.4 | 0.3 | 1.6 |
| 303.2 | A | 1.4 | 0.4 | 3.6 | 0.3 | 0.2 | 0.0 |
| 307.7 | A | 0.6 | 0.1 | 2.7 | 0.1 | 1.0 | 0.0 |
| 313.1 | A | 2.6 | 0.0 | 7.4 | 0.4 | 0.1 | 0.8 |
| 313.9 | A | 0.1 | 0.6 | 0.0 | 0.1 | 0.6 | 0.7 |
| 320.2 | A | 12.3 | 0.4 | 0.0 | 1.7 | 0.2 | 0.1 |
| 328.2 | A | 0.4 | 5.5 | 4.1 | 0.6 | 0.0 | 0.2 |
| 332.5 | A | 1.4 | 2.7 | 3.0 | 0.5 | 0.9 | 0.0 |
| 333.3 | A | 1.9 | 0.1 | 0.3 | 0.4 | 0.0 | 2.1 |
| 338.1 | A | 0.7 | 0.1 | 0.0 | 2.2 | 0.1 | 0.2 |
| 340.3 | A | 1.3 | 0.7 | 0.6 | 0.0 | 0.4 | 1.5 |
| 345.0 | A | 0.6 | 0.2 | 0.2 | 0.1 | 0.0 | 0.4 |
| 353.2 | A | 0.2 | 0.2 | 1.3 | 0.5 | 0.1 | 0.0 |
| 357.9 | A | 0.0 | 0.1 | 0.1 | 0.0 | 0.1 | 1.5 |
| 360.3 | A | 0.2 | 0.0 | 0.5 | 0.1 | 0.5 | 1.1 |
| 362.4 | A | 0.1 | 0.1 | 0.0 | 0.1 | 0.0 | 0.7 |
| 363.6 | A | 0.1 | 0.0 | 0.0 | 0.2 | 0.1 | 0.0 |
| 369.6 | A | 0.0 | 2.1 | 1.2 | 0.0 | 0.0 | 0.4 |
| 372.5 | A | 0.3 | 0.5 | 0.0 | 0.1 | 0.0 | 0.9 |
| 376.8 | A | 0.1 | 0.0 | 0.5 | 0.0 | 0.0 | 0.7 |
| 388.3 | A | 0.0 | 0.3 | 0.0 | 0.1 | 0.1 | 0.1 |
| 393.2 | A | 1.8 | 1.2 | 0.2 | 0.2 | 0.0 | 0.5 |
| 396.9 | A | 0.0 | 0.3 | 0.0 | 0.1 | 0.0 | 0.2 |
| 402.5 | A | 0.0 | 0.4 | 0.3 | 0.1 | 0.1 | 0.1 |
| 409.7 | A | 0.9 | 0.5 | 1.4 | 0.0 | 0.1 | 0.0 |
| 416.5 | A | 0.6 | 0.0 | 0.2 | 0.1 | 0.0 | 0.0 |
| 419.9 | A | 0.1 | 0.7 | 0.0 | 0.0 | 0.0 | 0.0 |
| 424.2 | A | 0.9 | 0.1 | 0.2 | 0.3 | 0.0 | 0.0 |
| 426.5 | A | 0.1 | 0.1 | 0.5 | 0.2 | 0.0 | 0.3 |
| 437.1 | A | 0.9 | 0.5 | 0.1 | 0.2 | 0.5 | 0.6 |
| 441.2 | A | 0.0 | 0.9 | 0.1 | 0.2 | 0.4 | 0.4 |
| 450.2 | A | 0.1 | 0.0 | 0.2 | 0.1 | 1.4 | 1.2 |
| 452.8 | A | 0.7 | 0.4 | 0.5 | 0.4 | 0.0 | 0.2 |
| 456.3 | A | 0.6 | 2.5 | 0.3 | 1.0 | 0.0 | 1.3 |
| 462.8 | A | 2.5 | 0.5 | 0.3 | 0.3 | 0.0 | 1.2 |
| 468.6 | A | 6.3 | 2.8 | 0.0 | 0.0 | 0.1 | 0.1 |
| 471.9 | A | 0.9 | 0.4 | 0.6 | 0.1 | 0.0 | 0.1 |
| 479.1 | A | 0.0 | 0.0 | 0.9 | 0.1 | 0.0 | 0.6 |
| 481.5 | A | 6.7 | 0.0 | 0.0 | 0.6 | 0.0 | 0.7 |
| 484.5 | A | 3.3 | 0.0 | 4.0 | 1.1 | 0.2 | 0.2 |
| 488.9 | A | 0.2 | 2.3 | 1.4 | 0.1 | 0.0 | 0.8 |
| 493.1 | A | 0.5 | 0.0 | 4.4 | 1.8 | 0.2 | 0.1 |
| 502.0 | A | 0.1 | 0.0 | 0.8 | 0.0 | 0.1 | 1.2 |
| 503.5 | A | 0.0 | 1.0 | 0.0 | 0.0 | 0.5 | 0.0 |
| 507.0 | A | 0.8 | 0.8 | 0.0 | 0.0 | 0.0 | 0.0 |
| 515.9 | A | 0.3 | 1.3 | 0.1 | 0.3 | 0.0 | 0.1 |
| 522.3 | A | 0.0 | 8.7 | 6.2 | 0.5 | 0.1 | 0.1 |
| 526.9 | A | 0.6 | 0.0 | 0.0 | 0.0 | 0.0 | 0.1 |
| 528.2 | A | 0.5 | 13.7 | 0.4 | 0.0 | 0.1 | 0.2 |
| 536.0 | A | 0.6 | 0.3 | 0.8 | 3.1 | 0.0 | 0.2 |
| 539.2 | A | 0.1 | 0.3 | 0.0 | 0.1 | 0.1 | 0.1 |
| 542.6 | A | 8.2 | 8.0 | 6.5 | 0.3 | 0.4 | 0.0 |
| 546.1 | A | 10.7 | 6.0 | 12.9 | 0.1 | 0.2 | 0.1 |
| 551.8 | A | 0.1 | 0.2 | 0.0 | 0.2 | 0.9 | 0.2 |
| 555.8 | A | 7.1 | 0.8 | 1.4 | 0.0 | 0.6 | 0.0 |
| 565.6 | A | 9.6 | 6.0 | 12.0 | 0.3 | 2.6 | 0.0 |
| 570.3 | A | 3.8 | 2.9 | 5.3 | 1.1 | 0.4 | 0.0 |
| 724.0 | A | 0.9 | 1.0 | 3.1 | 0.0 | 0.5 | 0.0 |
| 759.4 | A | 0.3 | 0.0 | 4.9 | 0.0 | 0.1 | 0.0 |
| 769.7 | A | 0.3 | 0.1 | 2.2 | 0.0 | 0.0 | 0.0 |
| 777.7 | A | 0.0 | 0.7 | 0.4 | 0.1 | 0.1 | 0.1 |
| 793.6 | A | 0.0 | 0.0 | 0.0 | 0.0 | 0.2 | 0.1 |
| 807.0 | A | 0.0 | 0.1 | 0.2 | 0.1 | 0.0 | 0.0 |
| 821.6 | A | 0.1 | 0.1 | 0.5 | 0.1 | 0.1 | 0.0 |
| 832.5 | A | 0.0 | 0.0 | 0.0 | 0.0 | 0.0 | 0.0 |

The polar modes' values are for transverse waves, and a geometry that makes a longitudinal or an oblique wave would shift them.

The Raman tensors are static ones, which hold for a laser well below the crystal's electronic transitions. On its k-mesh, r²SCAN+rVV10 gives a gap of 2.24 eV and a smallest direct gap of 2.45 eV. The r²SCAN run for the field gives a gap of 2.22 eV on its own mesh. The laser's 2.33 eV lies within the range of these gaps, so the light may be absorbed, and the scattering may be resonant or nearly so.

These gaps are only a guide to where absorption starts, since semilocal functionals tend to make gaps too small, a k-mesh can miss the band edges, and excitons are left out. The modes' frequencies and symmetries don't depend on the laser, but the strengths are those of scattering far from resonance, and a spectrum measured with this laser may have different ones.

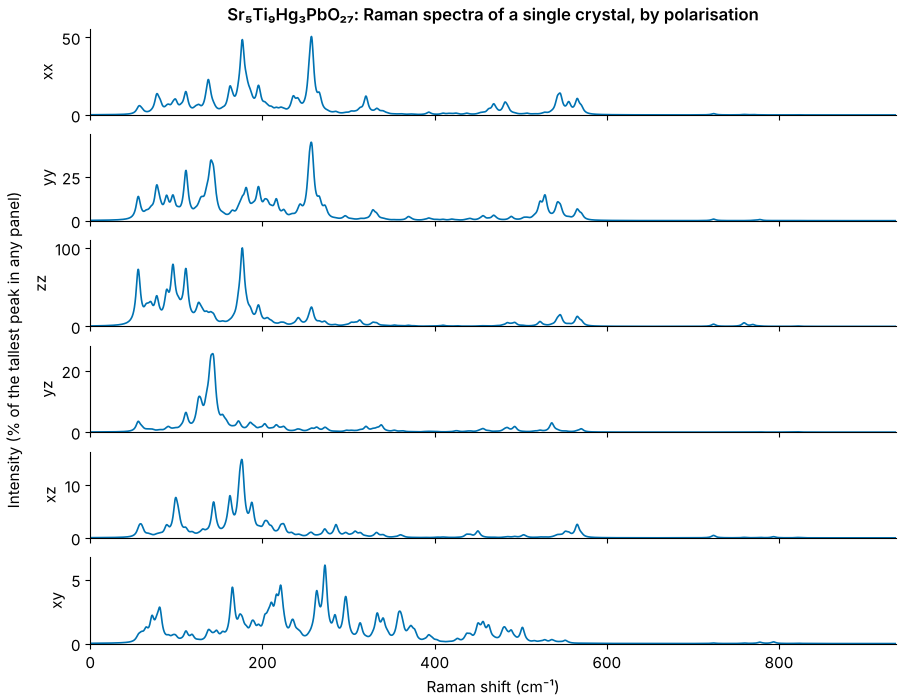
The Raman spectra of a single crystal of ordering F3-1 (P1) at 532 nm and 300 K, with resonance left out. Each panel's two letters are the Cartesian axes along which the incoming and the scattered light are polarised, and each has its own scale. Lines are drawn 6 cm⁻¹ wide.
